# Compression and biaxial strain: TlPd2Cl5, polymorph S1

The nominal charges in TlPd2Cl5 are Tl +1, Pd +2 and Cl -1.

## Compression and biaxial strain of TlPd2Cl5, polymorph S1

The elastic constants hold for small strains. These calculations go further, to see how the crystal stiffens under pressure, which of its bonds give way, and what it would cost to hold it to a substrate. They also follow its gap.

### The set-up

The settings and the unstrained structure are those of the elastic constants: VASP with plane waves up to 600 eV and r²SCAN+rVV10, in a cell of 16 atoms with a 4×4×3 k-mesh. There is no spin polarisation or spin–orbit coupling. Normal stresses first have the finite basis's offset taken off, which the strained cells put at 0.220 GPa, with tension positive, times the unstrained volume over the cell's own. The unstrained cell keeps a stress of -0.002 -0.015 -0.004 -0.008 -0.004 -0.008 GPa, with tension positive and in the order xx, yy, zz, yz, xz, xy. All pressures, stresses and energies here are counted from the unstrained cell's. A gap is the least over the k-mesh and the two k-points at which an earlier k-mesh had its band edges, so an edge that moved elsewhere, or to another k-point that was equivalent before the strain, would be missed. The k-points are in the calculated cell's reciprocal vectors. A relaxation starts from a guess in the open learned potential PET-OMat, as far as that stays near the start, and DFT takes it to forces under 10 meV/Å, or 20 after eight points. One that doesn't get there may end by repeating its best geometry. For each point the listings have VASP's last cycle, its energy in eV and its stress, and then the largest force. The stress is in kbar, in the order xx, yy, zz, xy, yz, zx, and is positive in compression, so a tenth of the mean of the first three is a pressure in GPa. The unstrained cell's last point was:

```
DAV:   5    -0.260224911227E+03   -0.40516E-07   -0.38906E-07  3001   0.644E-03
   1 F= -.26022491E+03 E0= -.26022491E+03  d E =-.937351E-82
  in kB      -2.17546    -2.04882    -2.16097     0.07721     0.07502     0.03838
```

The levels, in eV, are:

```
on the mesh  k = 0.5000 0.5000 0.0000  highest filled 2.1865  lowest empty 3.2704
at an edge   k = 0.5000 0.5000 0.0000  highest filled 2.1864  lowest empty 3.2704
```

The gap is 3.2704 − 2.1865 = 1.0839 eV.

### Under pressure

At each pressure the cell and the atoms relax to the least enthalpy, E + PV. The cell keeps its atoms and whatever symmetry it has, so a transition that needs a larger or less symmetric one would not show. Space groups are those found within 0.01 Å.

At a target of -0.75 GPa the points were:

```
point 1
DAV:   9    -0.260198666822E+03   -0.20971E-06   -0.52649E-06  6379   0.189E-02
   1 F= -.26019867E+03 E0= -.26019867E+03  d E =-.518304-107
  in kB      -8.85337    -8.68770    -8.85257    -0.03612    -0.12162    -0.01801
  largest force 11.3 meV/Å
point 2
DAV:  11    -0.260191742407E+03   -0.61927E-06   -0.10545E-06  3016   0.108E-02
   1 F= -.26019174E+03 E0= -.26019174E+03  d E =-.719998E-81
  in kB      -9.51708    -9.39031    -9.44733     0.06481     0.01953     0.00364
  largest force 5.5 meV/Å
point 3
DAV:  10    -0.260186152384E+03    0.56973E-06   -0.30024E-06  4816   0.163E-02
   1 F= -.26018615E+03 E0= -.26018615E+03  d E =-.529932E-57
  in kB      -9.75515    -9.64960    -9.68226     0.07916     0.01629    -0.00128
  largest force 9.4 meV/Å
point 4
DAV:  10    -0.260188959797E+03   -0.61402E-06   -0.61851E-07  3016   0.847E-03
   1 F= -.26018896E+03 E0= -.26018896E+03  d E =-.285301E-53
  in kB      -9.66101    -9.56832    -9.63556     0.07823     0.06481     0.03866
  largest force 3.2 meV/Å
```

The last point's cell, positions and forces are:

```
  volume of cell :      395.03
      direct lattice vectors                 reciprocal lattice vectors
     6.512816448 -0.019739509 -0.007698054     0.153615832  0.015757109  0.020872913
     0.699517026 -6.868313891  0.036788538    -0.000366079 -0.145296742  0.062857724
     1.589285554 -3.817385989 -8.814699400    -0.000135684 -0.000620163 -0.113202753

 POSITION                                       TOTAL-FORCE (eV/Angst)
 -----------------------------------------------------------------------------------
      7.76675     -8.67515     -7.89057         0.000671     -0.000088      0.000070
      6.70480     -7.58287     -4.95257         0.000008      0.000102     -0.000624
      4.27912     -7.65906     -7.13567        -0.000112      0.000406     -0.001474
      5.63039     -4.05538     -4.60560         0.000397     -0.001278      0.001780
      1.03487     -2.03029     -0.89504        -0.000671      0.000088     -0.000070
      3.17123     -6.65006     -4.18001        -0.000397      0.001278     -0.001780
      3.55155     -4.05680     -7.07034         0.000991     -0.001105      0.000643
      5.25007     -6.64864     -1.71527        -0.000991      0.001105     -0.000643
      2.09682     -3.12257     -3.83304        -0.000008     -0.000102      0.000624
      4.52250     -3.04638     -1.64994         0.000112     -0.000406      0.001474
      3.43280     -1.44094     -2.90635        -0.000796      0.000900      0.000519
      5.36882     -9.26450     -5.87926         0.000796     -0.000900     -0.000519
      2.22315     -7.66200     -6.05097        -0.000367      0.002139     -0.002371
      6.57847     -3.04344     -2.73464         0.000367     -0.002139      0.002371
      6.76187     -5.06678     -7.70412         0.000085     -0.000436     -0.000066
      2.03975     -5.63866     -1.08148        -0.000085      0.000436      0.000066
 -----------------------------------------------------------------------------------
    total drift:                               -0.000000      0.000000      0.000000
```

The levels, in eV, are:

```
on the mesh  k = 0.5000 0.5000 0.0000  highest filled 1.8431  lowest empty 2.9453
at an edge   k = 0.5000 0.5000 0.0000  highest filled 1.8432  lowest empty 2.9454
```

The gap is 2.9453 − 1.8432 = 1.1021 eV.

At a target of 0.75 GPa the points were:

```
point 1
DAV:   9    -0.260204669566E+03   -0.75602E-06   -0.45129E-06  5720   0.157E-02
   1 F= -.26020467E+03 E0= -.26020467E+03  d E =-.295237E-29
  in kB       4.74337     4.85825     4.75758     0.18692     0.14550     0.12523
  largest force 6.9 meV/Å
point 2
DAV:  11    -0.260202371864E+03   -0.22219E-06   -0.55548E-07  3016   0.801E-03
   1 F= -.26020237E+03 E0= -.26020237E+03  d E =-.156855E-12
  in kB       5.17424     5.29081     5.18096     0.09625     0.11828     0.07272
  largest force 3.0 meV/Å
```

The last point's cell, positions and forces are:

```
  volume of cell :      370.49
      direct lattice vectors                 reciprocal lattice vectors
     6.385839219  0.018937345  0.008674564     0.156523838  0.014993200  0.020751244
     0.645558673 -6.700744219 -0.027936754     0.000354162 -0.149476540  0.065601515
     1.513598018 -3.801537550 -8.670176915     0.000155462  0.000496639 -0.115528517

 POSITION                                       TOTAL-FORCE (eV/Angst)
 -----------------------------------------------------------------------------------
      7.52316     -8.51766     -7.81256         0.000557     -0.000679     -0.000881
      6.49164     -7.40814     -4.87657         0.000102      0.000558      0.000247
      4.15080     -7.49596     -7.12678         0.000421      0.000691     -0.001656
      5.48989     -4.05104     -4.49268         0.000266     -0.000628      0.001802
      1.02184     -1.96568     -0.87688        -0.000557      0.000679      0.000881
      3.05511     -6.43230     -4.19675        -0.000266      0.000628     -0.001802
      3.42866     -4.04371     -6.96192        -0.000923     -0.001717      0.000149
      5.11634     -6.43964     -1.72752         0.000923      0.001717     -0.000149
      2.05336     -3.07520     -3.81287        -0.000102     -0.000558     -0.000247
      4.39420     -2.98738     -1.56266        -0.000421     -0.000691      0.001656
      3.35685     -1.38917     -2.85691        -0.000880      0.000468     -0.001881
      5.18814     -9.09418     -5.83253         0.000880     -0.000468      0.001881
      2.10776     -7.48297     -6.03233         0.001104      0.001718     -0.002147
      6.43724     -3.00038     -2.65710        -0.001104     -0.001718      0.002147
      6.59305     -5.00900     -7.52060         0.000104      0.000049      0.000494
      1.95195     -5.47434     -1.16884        -0.000104     -0.000049     -0.000494
 -----------------------------------------------------------------------------------
    total drift:                                0.000000     -0.000000      0.000000
```

The levels, in eV, are:

```
on the mesh  k = 0.5000 0.5000 0.0000  highest filled 2.4594  lowest empty 3.5273
at an edge   k = 0.5000 0.5000 0.0000  highest filled 2.4594  lowest empty 3.5273
```

The gap is 3.5273 − 2.4594 = 1.0679 eV.

At a target of 1.50 GPa the points were:

```
point 1
DAV:   9    -0.260150358968E+03   -0.59227E-06   -0.43285E-06  5656   0.160E-02
   1 F= -.26015036E+03 E0= -.26015036E+03  d E =-.349604E-35
  in kB      11.83771    11.93296    11.83308     0.27900     0.23602     0.23285
  largest force 14.6 meV/Å
point 2
DAV:  11    -0.260144035131E+03    0.20196E-06   -0.99666E-07  3016   0.120E-02
   1 F= -.26014404E+03 E0= -.26014404E+03  d E =-.956583E-14
  in kB      12.60761    12.70834    12.63753     0.10111     0.11272     0.12253
  largest force 5.5 meV/Å
```

The last point's cell, positions and forces are:

```
  volume of cell :      361.97
      direct lattice vectors                 reciprocal lattice vectors
     6.336410140  0.035792493  0.014211093     0.157688965  0.014623720  0.020732076
     0.622667181 -6.647758958 -0.046921243     0.000702718 -0.150830610  0.066560453
     1.484216617 -3.793902136 -8.612915520     0.000256355  0.000845820 -0.116433102

 POSITION                                       TOTAL-FORCE (eV/Angst)
 -----------------------------------------------------------------------------------
      7.43100     -8.46506     -7.77472        -0.000704     -0.000962     -0.001947
      6.40819     -7.35031     -4.83985        -0.000243      0.000484      0.001345
      4.10020     -7.43947     -7.11319         0.000282      0.001592     -0.001592
      5.43740     -4.04716     -4.45189        -0.000755     -0.000745      0.001987
      1.01229     -1.94081     -0.87091         0.000704      0.000962      0.001947
      3.00589     -6.35871     -4.19373         0.000755      0.000745     -0.001987
      3.38243     -4.03288     -6.92258        -0.001297     -0.001574     -0.001692
      5.06086     -6.37299     -1.72305         0.001297      0.001574      0.001692
      2.03510     -3.05556     -3.80578         0.000243     -0.000484     -0.001345
      4.34310     -2.96640     -1.53243        -0.000282     -0.001592      0.001592
      3.32548     -1.36938     -2.83718        -0.002292      0.000699     -0.002011
      5.11781     -9.03649     -5.80845         0.002292     -0.000699      0.002011
      2.06209     -7.42396     -6.01611         0.003219      0.001640     -0.004104
      6.38120     -2.98191     -2.62952        -0.003219     -0.001640      0.004104
      6.52455     -4.98297     -7.45485        -0.000318      0.000494      0.000039
      1.91874     -5.42290     -1.19077         0.000318     -0.000494     -0.000039
 -----------------------------------------------------------------------------------
    total drift:                                0.000000     -0.000000     -0.000000
```

The levels, in eV, are:

```
on the mesh  k = 0.5000 0.5000 0.0000  highest filled 2.7075  lowest empty 3.7541
on the mesh  k = 0.5000 0.5000 0.3333  highest filled 2.6104  lowest empty 3.7518
at an edge   k = 0.5000 0.5000 0.0000  highest filled 2.7075  lowest empty 3.7541
```

The gap is 3.7518 − 2.7075 = 1.0443 eV.

At a target of 3.00 GPa the points were:

```
point 1
DAV:   9    -0.259970660077E+03    0.96486E-07   -0.54744E-06  6688   0.214E-02
   1 F= -.25997066E+03 E0= -.25997066E+03  d E =-.131218E-20
  in kB      26.14994    26.46664    26.22220     0.46632     0.05169     0.26797
  largest force 31.9 meV/Å
point 2
DAV:  11    -0.259958779337E+03    0.34078E-06   -0.15463E-06  3440   0.169E-02
   1 F= -.25995878E+03 E0= -.25995878E+03  d E =-.100874E-35
  in kB      27.43349    27.52441    27.44456     0.15105     0.08859     0.09968
  largest force 4.5 meV/Å
```

The last point's cell, positions and forces are:

```
  volume of cell :      348.43
      direct lattice vectors                 reciprocal lattice vectors
     6.251680716  0.062587469  0.022474066     0.159742170  0.014017136  0.020719765
     0.585581763 -6.565262919 -0.073162941     0.001286752 -0.152960238  0.068035465
     1.436564153 -3.777494841 -8.519894917     0.000410324  0.001350491 -0.117901926

 POSITION                                       TOTAL-FORCE (eV/Angst)
 -----------------------------------------------------------------------------------
      7.27690     -8.37970     -7.70720        -0.000671     -0.001626     -0.004118
      6.26713     -7.25920     -4.77339        -0.001197     -0.000213      0.002572
      4.01495     -7.34712     -7.08225        -0.000650      0.002848     -0.002531
      5.35294     -4.03905     -4.39025         0.000477     -0.000887      0.002339
      0.99693     -1.90047     -0.86339         0.000671      0.001626      0.004118
      2.92089     -6.24112     -4.18033        -0.000477      0.000887     -0.002339
      3.30623     -4.01080     -6.86302        -0.002721     -0.001879     -0.002301
      4.96759     -6.26937     -1.70756         0.002721      0.001879      0.002301
      2.00669     -3.02097     -3.79719         0.001197      0.000213     -0.002572
      4.25887     -2.93305     -1.48834         0.000650     -0.002848      0.002531
      3.27216     -1.33583     -2.80490        -0.002540     -0.000724     -0.001360
      5.00167     -8.94434     -5.76569         0.002540      0.000724      0.001360
      1.98515     -7.32875     -5.98233         0.001148      0.004011     -0.000255
      6.28867     -2.95142     -2.58825        -0.001148     -0.004011      0.000255
      6.40727     -4.93781     -7.35506         0.000447      0.000059      0.000817
      1.86655     -5.34236     -1.21553        -0.000447     -0.000059     -0.000817
 -----------------------------------------------------------------------------------
    total drift:                                0.000000     -0.000000     -0.000000
```

The levels, in eV, are:

```
on the mesh  k = 0.5000 0.5000 0.0000  highest filled 3.1528  lowest empty 4.1428
on the mesh  k = 0.5000 0.5000 0.3333  highest filled 3.0172  lowest empty 4.1284
at an edge   k = 0.5000 0.5000 0.0000  highest filled 3.1528  lowest empty 4.1429
```

The gap is 4.1284 − 3.1528 = 0.9756 eV.

At a target of 5.00 GPa the points were:

```
point 1
DAV:   9    -0.259632988592E+03   -0.23957E-06   -0.67378E-06  7088   0.287E-02
   1 F= -.25963299E+03 E0= -.25963299E+03  d E =-.146051E-16
  in kB      45.56771    46.04080    45.71205     0.72650     0.13545     0.34973
  largest force 53.5 meV/Å
point 2
DAV:  11    -0.259622252518E+03    0.19590E-06   -0.27472E-06  4328   0.139E-02
   1 F= -.25962225E+03 E0= -.25962225E+03  d E =-.117041E-14
  in kB      47.23133    47.30313    47.23576     0.25235     0.11702     0.08560
  largest force 8.1 meV/Å
point 3
DAV:  10    -0.259613245923E+03    0.65709E-07   -0.56989E-07  3016   0.844E-03
   1 F= -.25961325E+03 E0= -.25961325E+03  d E =-.548616E-36
  in kB      47.43649    47.64293    47.47755     0.11960     0.07944     0.00711
  largest force 2.0 meV/Å
```

The last point's cell, positions and forces are:

```
  volume of cell :      334.37
      direct lattice vectors                 reciprocal lattice vectors
     6.155246919  0.095409907  0.027548585     0.162165093  0.013211518  0.020810543
     0.540983646 -6.484172693 -0.099127715     0.002092743 -0.155111335  0.069615462
     1.386839188 -3.760153834 -8.419749849     0.000505950  0.001869389 -0.119519883

 POSITION                                       TOTAL-FORCE (eV/Angst)
 -----------------------------------------------------------------------------------
      7.10371     -8.29494     -7.63435        -0.000601      0.000451     -0.000681
      6.10516     -7.16865     -4.70129        -0.000053     -0.000129      0.000304
      3.91576     -7.25472     -7.04432        -0.000258      0.000067     -0.001116
      5.26451     -4.02967     -4.32702        -0.000159     -0.000087     -0.000485
      0.97936     -1.85398     -0.85698         0.000601     -0.000451      0.000681
      2.81856     -6.11925     -4.16431         0.000159      0.000087      0.000485
      3.22280     -3.98548     -6.80202        -0.000072     -0.000012     -0.000334
      4.86027     -6.16343     -1.68930         0.000072      0.000012      0.000334
      1.97791     -2.98027     -3.79004         0.000053      0.000129     -0.000304
      4.16731     -2.89420     -1.44701         0.000258     -0.000067      0.001116
      3.21226     -1.29553     -2.77215         0.001002     -0.000210     -0.000140
      4.87081     -8.85339     -5.71918        -0.001002      0.000210      0.000140
      1.89527     -7.23508     -5.94248        -0.000035     -0.001947      0.000564
      6.18780     -2.91383     -2.54885         0.000035      0.001947     -0.000564
      6.27423     -4.88836     -7.25526         0.000552     -0.000286      0.000188
      1.80884     -5.26056     -1.23607        -0.000552      0.000286     -0.000188
 -----------------------------------------------------------------------------------
    total drift:                                0.000000     -0.000000     -0.000000
```

The levels, in eV, are:

```
on the mesh  k = 0.5000 0.5000 0.0000  highest filled 3.6877  lowest empty 4.5853
on the mesh  k = 0.5000 0.5000 0.3333  highest filled 3.5100  lowest empty 4.5583
at an edge   k = 0.5000 0.5000 0.0000  highest filled 3.6877  lowest empty 4.5853
```

The gap is 4.5583 − 3.6877 = 0.8706 eV.

Together, the points are:

| pressure (GPa) | volume (Å³/atom) | energy (meV/atom) | a, b, c (Å) | space group | gap (eV) | Pd–Cl (Å) | Tl–Cl (Å) |
| --- | --- | --- | --- | --- | --- | --- | --- |
| -0.757 | 24.689 | 2.25 | 6.5129, 6.9039, 9.4047 | P-1 | 1.102 | 2.3188 | 3.3586 |
| 0.000 | 23.796 | 0.00 | 6.4416, 6.8023, 9.2563 | P-1 | 1.084 | 2.3152 | 3.3265 |
| 0.740 | 23.156 | 1.41 | 6.3859, 6.7318, 9.1568 | P-1 | 1.068 | 2.3117 | 3.2993 |
| 1.489 | 22.623 | 5.05 | 6.3365, 6.6770, 9.0699 | P-1 | 1.044 | 2.3085 | 3.2747 |
| 2.980 | 21.777 | 16.63 | 6.2520, 6.5917, 8.9355 | P-1 | 0.976 | 2.3026 | 3.2323 |
| 4.995 | 20.898 | 38.23 | 6.1560, 6.5075, 8.7959 | P-1 | 0.871 | 2.2956 | 3.1851 |

By 5.00 GPa the crystal's lengths have changed by -4.24% on average, and its mean bond lengths by -0.84% for Pd–Cl and -4.25% for Tl–Cl. The columns of bonds follow the same pairs of atoms at every pressure, those that at rest are within 1.2 times an atom's nearest distance and under 1 Å longer than the sum of the covalent radii, or else under 1.1 times that sum, counting only a cation's distances to anions.

The Birch–Murnaghan equation of third order is P = (3K/2)(x⁷ − x⁵)[1 + (3/4)(K′ − 4)(x² − 1)], with x = (V₀/V)^(1/3). With V₀ held at 23.796 Å³/atom, a fit to 6 points gives K = 24.4 ± 0.3 GPa and K′ = 7.23 ± 0.27, where the error bars are the standard errors of the fit. It returns the pressures -0.785 0.000 0.734 1.477 2.962 5.006 GPa, and misses none by more than 0.028. The same equation fitted to the energies, with V₀ free, gives V₀ = 23.802 Å³/atom, K = 24.3 GPa and K′ = 7.27. A single crystal under pressure has the same stress everywhere, so K should equal Reuss's bound from the elastic tensor, which is 24.3 GPa.

The parabola through the three points nearest to zero pressure gives the gap a slope of -22.8 ± 1.6 meV/GPa. Against the logarithm of the volume the slope, which is the gap's deformation potential, is +0.55 ± 0.05 eV. The error bar is the largest change as further points join the fit.

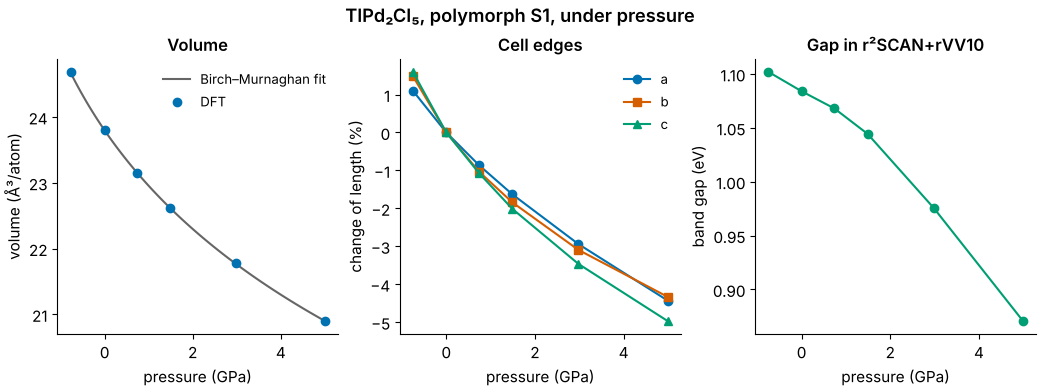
The volume of polymorph S1 against pressure (left), and the change in its cell's edges (middle) and its gap in DFT (right). That is the conventional P-1 cell of these runs, whose a, b and c at rest are 6.44, 6.80 and 9.26 Å. At 5.00 GPa the volume is 12.2% smaller than at rest.

### As a strained film

The (0 0 1) planes are the lattice's most widely spaced, with the normal (0.00, 0.00, 1.00), and are the one orientation tried for a film. That plane is stretched or squeezed equally in all directions, as a substrate would hold it, with a positive misfit for a stretch, while the atoms, the thickness and the tilt of the cell's third axis relax. The cell is bulk crystal, with no surface or interface.

At a misfit of -3.0% the points were:

```
point 1
DAV:   9    -0.260137810396E+03   -0.50795E-06   -0.50138E-06  6304   0.194E-02
   1 F= -.26013781E+03 E0= -.26013781E+03  d E =-.230115E-45
  in kB       8.39918     1.46539    -2.32050    -0.48142    -0.47611    -0.36167
  largest force 35.3 meV/Å
point 2
DAV:  12    -0.260140042546E+03   -0.35300E-06   -0.20114E-06  4120   0.108E-02
   1 F= -.26014004E+03 E0= -.26014004E+03  d E =-.400222E-44
  in kB       8.68151     1.19335    -2.22087    -0.20556     0.08247     0.01170
  largest force 3.5 meV/Å
```

The last point's cell, positions and forces are:

```
  volume of cell :      379.25
      direct lattice vectors                 reciprocal lattice vectors
     6.248411818  0.002970897 -0.049685043     0.160207515  0.017417235  0.022024242
     0.647374830 -6.567396407  0.484537574     0.000468912 -0.148525555  0.050089494
     1.571468718 -3.039484386 -9.027401777    -0.000856582 -0.008067835 -0.108206554

 POSITION                                       TOTAL-FORCE (eV/Angst)
 -----------------------------------------------------------------------------------
      7.41398     -7.47234     -7.63311        -0.001146      0.000134      0.002790
      6.46156     -6.83446     -4.49805        -0.001492     -0.001134      0.000853
      4.18022     -6.62461     -6.78965        -0.001469     -0.002200      0.000340
      5.31564     -3.60960     -4.91186         0.001499      0.000605      0.002658
      1.05328     -2.13157     -0.95944         0.001146     -0.000134     -0.002790
      3.15162     -5.99431     -3.68069        -0.001499     -0.000605     -0.002658
      3.34351     -3.32739     -7.40641         0.001017      0.000153      0.001295
      5.12375     -6.27652     -1.18614        -0.001017     -0.000153     -0.001295
      2.00570     -2.76945     -4.09450         0.001492      0.001134     -0.000853
      4.28703     -2.97930     -1.80290         0.001469      0.002200     -0.000340
      3.33142     -1.22825     -2.97343         0.001087     -0.000643      0.001287
      5.13583     -8.37566     -5.61912        -0.001087      0.000643     -0.001287
      2.16976     -6.74388     -5.64982         0.003445      0.000423      0.000613
      6.29749     -2.86003     -2.94273        -0.003445     -0.000423     -0.000613
      6.54544     -4.31177     -7.97052        -0.000625     -0.000351     -0.000342
      1.92182     -5.29214     -0.62203         0.000625      0.000351      0.000342
 -----------------------------------------------------------------------------------
    total drift:                                0.000000     -0.000000     -0.000000
```

The levels, in eV, are:

```
on the mesh  k = 0.5000 0.5000 0.0000  highest filled 2.2230  lowest empty 3.4083
on the mesh  k = 0.5000 0.5000 0.3333  highest filled 2.1361  lowest empty 3.4048
at an edge   k = 0.5000 0.5000 0.0000  highest filled 2.2230  lowest empty 3.4083
```

The gap is 3.4048 − 2.2230 = 1.1818 eV.

At a misfit of -1.5% the points were:

```
point 1
DAV:   9    -0.260202978747E+03   -0.23308E-06   -0.43584E-06  5936   0.231E-02
   1 F= -.26020298E+03 E0= -.26020298E+03  d E =-.732398E-22
  in kB       4.11753     2.87151    -2.76965     0.75040     0.05340    -0.10056
  largest force 13.2 meV/Å
point 2
DAV:  10    -0.260203451472E+03   -0.32405E-06   -0.61782E-07  3112   0.881E-03
   1 F= -.26020345E+03 E0= -.26020345E+03  d E =-.114513-102
  in kB       4.49891     3.01497    -2.30114     0.77041     0.13043     0.06084
  largest force 2.8 meV/Å
```

The last point's cell, positions and forces are:

```
  volume of cell :      375.76
      direct lattice vectors                 reciprocal lattice vectors
     6.344970959  0.002916268 -0.009026696     0.157627562  0.015732329  0.020847643
     0.658134560 -6.667883124  0.055698605     0.000156968 -0.149438780  0.062054970
     1.537496595 -3.674279131 -8.852169805    -0.000159748 -0.000956324 -0.112597457

 POSITION                                       TOTAL-FORCE (eV/Angst)
 -----------------------------------------------------------------------------------
      7.50094     -8.33850     -7.89888        -0.000409     -0.000171      0.000907
      6.49008     -7.31033     -4.90966         0.000578     -0.000292      0.002103
      4.16897     -7.36131     -7.17339        -0.000443     -0.000446     -0.000672
      5.45330     -3.97293     -4.61783         0.001096      0.000589      0.002497
      1.03967     -2.00074     -0.90662         0.000409      0.000171     -0.000907
      3.08730     -6.36632     -4.18767        -0.001096     -0.000589     -0.002497
      3.41141     -3.94396     -7.11745        -0.001027     -0.000952      0.000680
      5.12919     -6.39529     -1.68804         0.001027      0.000952     -0.000680
      2.05053     -3.02891     -3.89584        -0.000578      0.000292     -0.002103
      4.37163     -2.97794     -1.63210         0.000443      0.000446      0.000672
      3.35376     -1.36247     -2.92388         0.000374      0.000140      0.000131
      5.18684     -8.97677     -5.88161        -0.000374     -0.000140     -0.000131
      2.13668     -7.36171     -6.05946        -0.000007     -0.000110      0.000611
      6.40392     -2.97754     -2.74604         0.000007      0.000110     -0.000611
      6.58845     -4.90133     -7.71431         0.000207     -0.000755     -0.000166
      1.95215     -5.43792     -1.09119        -0.000207      0.000755      0.000166
 -----------------------------------------------------------------------------------
    total drift:                                0.000000      0.000000     -0.000000
```

The levels, in eV, are:

```
on the mesh  k = 0.5000 0.5000 0.0000  highest filled 2.3151  lowest empty 3.4121
at an edge   k = 0.5000 0.5000 0.0000  highest filled 2.3151  lowest empty 3.4121
```

The gap is 3.4121 − 2.3151 = 1.0970 eV.

At a misfit of +1.5% the points were:

```
point 1
DAV:  11    -0.260208122247E+03    0.24544E-06   -0.63681E-07  3184   0.931E-03
   1 F= -.26020812E+03 E0= -.26020812E+03  d E =-.231987E-12
  in kB      -7.04198    -5.03592    -1.57484    -0.51945    -0.15337     0.02427
  largest force 10.8 meV/Å
point 2
DAV:  10    -0.260208730370E+03    0.36283E-06   -0.15512E-06  3824   0.138E-02
   1 F= -.26020873E+03 E0= -.26020873E+03  d E =-.132667-102
  in kB      -7.53492    -5.80356    -2.05547    -0.60260     0.01391    -0.01701
  largest force 2.6 meV/Å
```

The last point's cell, positions and forces are:

```
  volume of cell :      386.13
      direct lattice vectors                 reciprocal lattice vectors
     6.538202739  0.002949485  0.009943139     0.152908837  0.014933515  0.020816200
     0.678264435 -6.870698196 -0.053273436    -0.000035391 -0.146065507  0.066600060
     1.558078206 -3.932542020 -8.623920240     0.000176518  0.000919524 -0.116343960

 POSITION                                       TOTAL-FORCE (eV/Angst)
 -----------------------------------------------------------------------------------
      7.75855     -8.80926     -7.80754         0.001524      0.000443      0.001970
      6.67991     -7.64093     -4.91797        -0.000030     -0.000955     -0.002296
      4.24413     -7.75290     -7.09392        -0.001540     -0.001803      0.000418
      5.65145     -4.12209     -4.47525         0.000057      0.001692      0.000936
      1.01600     -1.99103     -0.85971        -0.001524     -0.000443     -0.001970
      3.12309     -6.67820     -4.19200        -0.000057     -0.001692     -0.000936
      3.55117     -4.14395     -6.90617         0.000331      0.001495      0.002134
      5.22337     -6.65634     -1.76108        -0.000331     -0.001495     -0.002134
      2.09463     -3.15936     -3.74928         0.000030      0.000955      0.002296
      4.53042     -3.04740     -1.57333         0.001540      0.001803     -0.000418
      3.42812     -1.45965     -2.83653        -0.000998     -0.000437     -0.000625
      5.34642     -9.34065     -5.83073         0.000998      0.000437      0.000625
      2.17866     -7.74331     -6.02752         0.000478     -0.001841      0.000322
      6.59589     -3.05698     -2.63973        -0.000478      0.001841     -0.000322
      6.73939     -5.15218     -7.49865        -0.000330      0.000053      0.000628
      2.03516     -5.64812     -1.16860         0.000330     -0.000053     -0.000628
 -----------------------------------------------------------------------------------
    total drift:                                0.000000      0.000000     -0.000000
```

The levels, in eV, are:

```
on the mesh  k = 0.5000 0.5000 0.0000  highest filled 2.0472  lowest empty 3.1273
at an edge   k = 0.5000 0.5000 0.0000  highest filled 2.0472  lowest empty 3.1273
```

The gap is 3.1273 − 2.0472 = 1.0801 eV.

At a misfit of +3.0% the points were:

```
point 1
DAV:   9    -0.260162987590E+03   -0.49334E-06   -0.43520E-06  5528   0.160E-02
   1 F= -.26016299E+03 E0= -.26016299E+03  d E =-.323039-111
  in kB     -10.57364    -6.94521    -0.97195    -0.97603    -0.21707     0.05302
  largest force 21.3 meV/Å
point 2
DAV:  11    -0.260164857857E+03   -0.32769E-06   -0.52402E-06  5816   0.140E-02
   1 F= -.26016486E+03 E0= -.26016486E+03  d E =-.191846E-97
  in kB     -11.62245    -8.04698    -2.00511    -1.07385    -0.02351    -0.03926
  largest force 4.1 meV/Å
```

The last point's cell, positions and forces are:

```
  volume of cell :      391.65
      direct lattice vectors                 reciprocal lattice vectors
     6.634808084  0.002906310  0.020001955     0.150651177  0.014575619  0.020797564
     0.688376184 -6.971816719 -0.100306725    -0.000143577 -0.144435969  0.068612247
     1.568155353 -4.049454754 -8.521245064     0.000355314  0.001734423 -0.118112585

 POSITION                                       TOTAL-FORCE (eV/Angst)
 -----------------------------------------------------------------------------------
      7.89247     -9.03194     -7.77150         0.002538      0.000101      0.003192
      6.77653     -7.79962     -4.92775        -0.000368     -0.000336     -0.003944
      4.28223     -7.94076     -7.05373        -0.001624     -0.000494      0.000667
      5.75728     -4.18023     -4.41190         0.000926      0.001079      0.000545
      0.99887     -1.98643     -0.83005        -0.002538     -0.000101     -0.003192
      3.13405     -6.83814     -4.18965        -0.000926     -0.001079     -0.000545
      3.61758     -4.23248     -6.80200         0.000788      0.000955      0.003347
      5.27376     -6.78589     -1.79955        -0.000788     -0.000955     -0.003347
      2.11481     -3.21875     -3.67380         0.000368      0.000336      0.003944
      4.60911     -3.07760     -1.54782         0.001624      0.000494     -0.000667
      3.46337     -1.50612     -2.79549        -0.000304     -0.000616     -0.001859
      5.42797     -9.51224     -5.80606         0.000304      0.000616      0.001859
      2.20007     -7.93142     -6.01370        -0.000113     -0.001061      0.001009
      6.69127     -3.08694     -2.58785         0.000113      0.001061     -0.001009
      6.79607     -5.25917     -7.40842         0.000571      0.000916      0.000676
      2.09527     -5.75919     -1.19313        -0.000571     -0.000916     -0.000676
 -----------------------------------------------------------------------------------
    total drift:                               -0.000000     -0.000000     -0.000000
```

The levels, in eV, are:

```
on the mesh  k = 0.5000 0.5000 0.0000  highest filled 1.9035  lowest empty 2.9881
at an edge   k = 0.5000 0.5000 0.0000  highest filled 1.9036  lowest empty 2.9881
```

The gap is 2.9881 − 1.9036 = 1.0845 eV.

The stress that the unstrained cell keeps does work on any strain, which would favour one sign. So the strain energy is the energy less V₀ σ₀:ε, where ε is the whole strain of the relaxed cell. Together, the points are:

| misfit (%) | energy (meV/atom) | strain energy (meV/atom) | from the elastic tensor (meV/atom) | mean tension in the plane (GPa) | strain along the normal (%) | space group | gap (eV) |
| --- | --- | --- | --- | --- | --- | --- | --- |
| -3.0 | 5.30 | 5.09 | 4.72 | -0.706 | 5.87 | P-1 | 1.182 |
| -1.5 | 1.34 | 1.29 | 1.18 | -0.590 | 1.72 | P-1 | 1.097 |
| 0.0 | 0.00 | 0.00 | 0.00 | 0.000 | 0.00 | P-1 | 1.084 |
| 1.5 | 1.01 | 1.06 | 1.18 | 0.459 | -1.56 | P-1 | 1.080 |
| 3.0 | 3.75 | 3.85 | 4.72 | 0.778 | -3.04 | P-1 | 1.085 |

The elastic tensor gives this plane a biaxial modulus M of 35.3 GPa, an energy of M e² per volume, and a strain along the normal of -1.06 e. The strain energies depart from that as the response stops being linear.

A strain can split a band edge or change which band it is, so the gap's slope is given for each side, from the unstrained point and the nearest other. For each 1% by which the misfit rises it is -9 ± 24 meV when squeezed and -3 ± 3 meV when stretched. The error bar is the change when the further point is used instead.

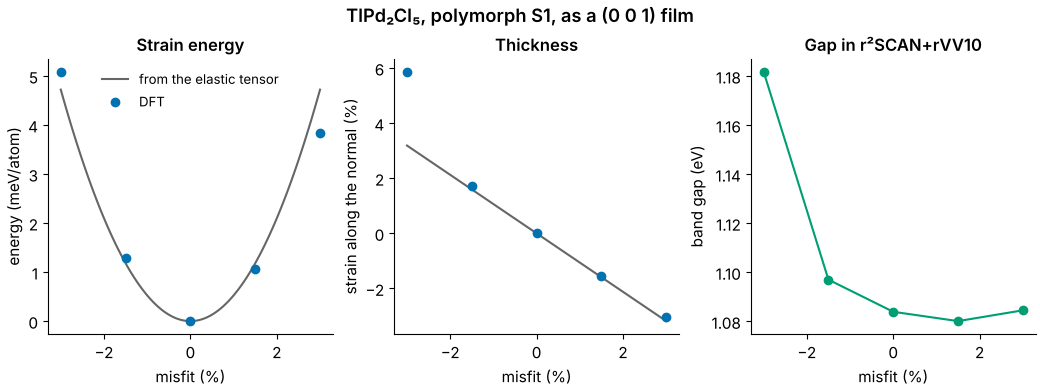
The strain energy of polymorph S1 when its (0 0 1) plane is stretched or squeezed equally in all directions (left), and its strain along the normal (middle) and its gap in DFT (right). The grey lines are what the elastic tensor predicts.

At a misfit of -3% the energy rises by 5.3 meV per atom, before the work of the stress at rest is taken off, but the mean stress does 3.5 of work, so the atoms or electrons may have changed their state.

### How far to trust it

The error bars are those of the fits, and leave out the functional's error and the effect of temperature. These runs follow this polymorph alone, in its own cell and symmetry, so they would miss most transitions. These gaps are those of r²SCAN+rVV10, which are usually too small, so their changes mean more than their sizes.
